# Molecular dynamics: survival, melting and thermal motion: Lu9Nb2Tl, polymorph F3 (part 1 of 2)

Lu9Nb2Tl is treated as an alloy, with no charges.

Classical molecular dynamics in a learned interatomic potential, by velocity Verlet with stochastic rescaling of the velocities and of the cell, which sample the constant-temperature, constant-pressure ensemble. It asks whether the structure survives heat, where it melts, and how its atoms move. The nuclei are classical, which overstates the heat capacity and the expansion of light or stiffly bound atoms near room temperature, and understates their motion. The potential has no explicit electrons. The runs last tens of picoseconds in small boxes, so surviving them shows that nothing happens quickly, and says nothing of slow decomposition.

Polymorph F3 has several orderings. Those run were F3-1 (77%) and F3-153 (21%), with the shares that they stand for at 300 K, by which the averages are weighted. No run is long enough for the orderings to come to equilibrium, so each keeps the one that it began with unless atoms are seen to move.

## Ordering F3-1

### The box

Relaxed again in the learned potential, the cell has 48 atoms, with a = 4.788, b = 4.789 and c = 54.783 Å, α = 90.0°, β = 90.0° and γ = 90.0°. Its volume is 26.173 Å³ per atom, the same as in r²SCAN+rVV10. This is the smallest cell with its shortest edges, and all directions below refer to it.

| Atom | Element | x | y | z |
| --- | --- | --- | --- | --- |
| 1 | Nb | 0.5000 | 0.0000 | 0.9592 |
| 2 | Nb | 0.5000 | 0.0000 | 0.0159 |
| 3 | Nb | 0.0000 | 0.0000 | 0.9856 |
| 4 | Nb | 0.0000 | 0.0000 | 0.0440 |
| 5 | Nb | 0.0000 | 0.5000 | 0.9577 |
| 6 | Nb | 0.0000 | 0.5000 | 0.0160 |
| 7 | Nb | 0.5000 | 0.5000 | 0.9858 |
| 8 | Nb | 0.5000 | 0.5000 | 0.0424 |
| 9 | Lu | 0.5000 | 0.0000 | 0.7904 |
| 10 | Lu | 0.0000 | 0.0000 | 0.9227 |
| 11 | Lu | 0.0000 | 0.0000 | 0.3888 |
| 12 | Lu | 0.5000 | 0.0000 | 0.0789 |
| 13 | Lu | 0.0000 | 0.0000 | 0.8358 |
| 14 | Lu | 0.0000 | 0.0000 | 0.1227 |
| 15 | Lu | 0.0000 | 0.0000 | 0.7456 |
| 16 | Lu | 0.5000 | 0.0000 | 0.1659 |
| 17 | Lu | 0.5000 | 0.0000 | 0.5194 |
| 18 | Lu | 0.0000 | 0.0000 | 0.6551 |
| 19 | Lu | 0.0000 | 0.0000 | 0.2095 |
| 20 | Lu | 0.5000 | 0.0000 | 0.4324 |
| 21 | Lu | 0.0000 | 0.0000 | 0.5635 |
| 22 | Lu | 0.5000 | 0.0000 | 0.7004 |
| 23 | Lu | 0.5000 | 0.0000 | 0.2556 |
| 24 | Lu | 0.0000 | 0.0000 | 0.4759 |
| 25 | Lu | 0.5000 | 0.0000 | 0.6097 |
| 26 | Lu | 0.5000 | 0.0000 | 0.3427 |
| 27 | Lu | 0.0000 | 0.5000 | 0.7918 |
| 28 | Lu | 0.5000 | 0.5000 | 0.9227 |
| 29 | Lu | 0.5000 | 0.5000 | 0.3863 |
| 30 | Lu | 0.0000 | 0.5000 | 0.0789 |
| 31 | Lu | 0.5000 | 0.5000 | 0.8358 |
| 32 | Lu | 0.0000 | 0.5000 | 0.8789 |
| 33 | Lu | 0.5000 | 0.5000 | 0.7456 |
| 34 | Lu | 0.0000 | 0.5000 | 0.1659 |
| 35 | Lu | 0.5000 | 0.5000 | 0.2991 |
| 36 | Lu | 0.0000 | 0.5000 | 0.5194 |
| 37 | Lu | 0.5000 | 0.5000 | 0.6549 |
| 38 | Lu | 0.5000 | 0.5000 | 0.2120 |
| 39 | Lu | 0.0000 | 0.5000 | 0.4324 |
| 40 | Lu | 0.5000 | 0.5000 | 0.5649 |
| 41 | Lu | 0.0000 | 0.5000 | 0.7002 |
| 42 | Lu | 0.0000 | 0.5000 | 0.2556 |
| 43 | Lu | 0.0000 | 0.5000 | 0.6097 |
| 44 | Lu | 0.0000 | 0.5000 | 0.3427 |
| 45 | Tl | 0.5000 | 0.0000 | 0.8792 |
| 46 | Tl | 0.0000 | 0.0000 | 0.2991 |
| 47 | Tl | 0.5000 | 0.5000 | 0.1226 |
| 48 | Tl | 0.5000 | 0.5000 | 0.4759 |

It was repeated 3×3×1 times, which gives 432 atoms and a box 14.4 Å wide at its narrowest. The time step was 3 fs, set by the lightest atom.

### Heating until it flows

Three independent runs began at 100 K and were heated at 20 K/ps at zero pressure, with the cell free to change size and shape. The first run's table has every element. Each row is a mean over 2 ps. An element's order is the projection of its 20 strongest Bragg amplitudes on those of the crystal at rest, Re Σ F(hkl) F₀(hkl)* / Σ |F₀(hkl)|². Vibration lowers it gently, and melting takes it to 0. Its move is the mean squared shift, in Å², of its atoms' mean positions since two rows before. The order counts as lost from where its mean over the atoms stays under 0.25, which sliding layers or turning groups can bring about too. The box flows from where every element's move stays over 1.5 Å².

| T (K) | Enthalpy (meV/atom) | V (Å³/atom) | Nb order | Lu order | Tl order | Mean order | Nb move | Lu move | Tl move |
| --- | --- | --- | --- | --- | --- | --- | --- | --- | --- |
| 120 | 0.0 | 26.260 | 0.99 | 0.97 | 0.99 | 0.98 | 0.00 | 0.00 | 0.00 |
| 160 | 8.2 | 26.272 | 0.99 | 0.97 | 0.99 | 0.98 | 0.00 | 0.00 | 0.00 |
| 199 | 19.0 | 26.307 | 0.99 | 0.96 | 0.99 | 0.97 | 0.00 | 0.00 | 0.00 |
| 239 | 28.4 | 26.337 | 0.98 | 0.95 | 0.99 | 0.96 | 0.00 | 0.00 | 0.00 |
| 279 | 39.5 | 26.408 | 0.98 | 0.95 | 0.98 | 0.96 | 0.00 | 0.00 | 0.00 |
| 319 | 49.8 | 26.477 | 0.98 | 0.94 | 0.98 | 0.95 | 0.00 | 0.00 | 0.00 |
| 358 | 60.9 | 26.481 | 0.97 | 0.93 | 0.98 | 0.94 | 0.00 | 0.00 | 0.00 |
| 398 | 74.8 | 26.494 | 0.97 | 0.92 | 0.97 | 0.94 | 0.00 | 0.00 | 0.00 |
| 438 | 81.2 | 26.533 | 0.97 | 0.92 | 0.97 | 0.93 | 0.00 | 0.00 | 0.00 |
| 478 | 93.4 | 26.567 | 0.97 | 0.91 | 0.97 | 0.92 | 0.00 | 0.00 | 0.00 |
| 518 | 105.5 | 26.628 | 0.96 | 0.90 | 0.97 | 0.92 | 0.00 | 0.00 | 0.00 |
| 557 | 114.2 | 26.728 | 0.96 | 0.90 | 0.97 | 0.91 | 0.00 | 0.00 | 0.00 |
| 597 | 118.5 | 26.686 | 0.96 | 0.89 | 0.97 | 0.91 | 0.00 | 0.01 | 0.00 |
| 637 | 131.0 | 26.703 | 0.95 | 0.88 | 0.96 | 0.90 | 0.00 | 0.00 | 0.00 |
| 677 | 149.1 | 26.801 | 0.95 | 0.86 | 0.95 | 0.89 | 0.00 | 0.01 | 0.00 |
| 716 | 160.6 | 26.812 | 0.94 | 0.85 | 0.95 | 0.88 | 0.00 | 0.01 | 0.01 |
| 756 | 162.2 | 26.772 | 0.95 | 0.84 | 0.95 | 0.87 | 0.00 | 0.01 | 0.01 |
| 796 | 178.0 | 26.919 | 0.94 | 0.83 | 0.94 | 0.86 | 0.00 | 0.01 | 0.01 |
| 836 | 186.0 | 26.851 | 0.93 | 0.83 | 0.95 | 0.86 | 0.00 | 0.01 | 0.01 |
| 876 | 205.9 | 27.008 | 0.93 | 0.82 | 0.94 | 0.85 | 0.01 | 0.01 | 0.01 |
| 915 | 213.9 | 27.027 | 0.93 | 0.81 | 0.94 | 0.84 | 0.01 | 0.01 | 0.01 |
| 955 | 224.1 | 27.094 | 0.92 | 0.80 | 0.94 | 0.83 | 0.01 | 0.01 | 0.01 |
| 995 | 232.7 | 27.115 | 0.92 | 0.81 | 0.94 | 0.84 | 0.01 | 0.01 | 0.01 |
| 1035 | 244.9 | 27.165 | 0.92 | 0.79 | 0.93 | 0.82 | 0.01 | 0.02 | 0.01 |
| 1074 | 263.7 | 27.328 | 0.92 | 0.78 | 0.93 | 0.82 | 0.00 | 0.01 | 0.01 |
| 1114 | 261.1 | 27.231 | 0.92 | 0.77 | 0.92 | 0.81 | 0.01 | 0.02 | 0.01 |
| 1154 | 274.3 | 27.265 | 0.93 | 0.78 | 0.93 | 0.81 | 0.00 | 0.01 | 0.01 |
| 1194 | 287.8 | 27.205 | 0.92 | 0.77 | 0.93 | 0.81 | 0.00 | 0.01 | 0.01 |
| 1234 | 297.4 | 27.339 | 0.91 | 0.75 | 0.92 | 0.79 | 0.00 | 0.01 | 0.01 |
| 1273 | 307.1 | 27.328 | 0.91 | 0.75 | 0.92 | 0.79 | 0.00 | 0.02 | 0.01 |
| 1313 | 321.8 | 27.412 | 0.90 | 0.73 | 0.91 | 0.77 | 0.01 | 0.02 | 0.02 |
| 1353 | 340.3 | 27.492 | 0.89 | 0.72 | 0.90 | 0.76 | 0.01 | 0.02 | 0.02 |
| 1393 | 340.9 | 27.561 | 0.89 | 0.71 | 0.91 | 0.76 | 0.00 | 0.02 | 0.01 |
| 1433 | 361.9 | 27.676 | 0.90 | 0.68 | 0.90 | 0.74 | 0.01 | 0.02 | 0.02 |
| 1472 | 367.3 | 27.468 | 0.89 | 0.68 | 0.90 | 0.73 | 0.00 | 0.02 | 0.01 |
| 1512 | 377.9 | 27.397 | 0.89 | 0.68 | 0.90 | 0.74 | 0.01 | 0.02 | 0.02 |
| 1552 | 404.1 | 27.819 | 0.88 | 0.60 | 0.88 | 0.67 | 0.01 | 0.07 | 0.04 |
| 1592 | 421.5 | 28.013 | 0.86 | 0.45 | 0.82 | 0.55 | 0.01 | 0.20 | 0.10 |
| 1631 | 428.2 | 28.151 | 0.88 | 0.42 | 0.84 | 0.53 | 0.01 | 0.19 | 0.04 |
| 1671 | 441.3 | 28.099 | 0.85 | 0.37 | 0.81 | 0.48 | 0.01 | 0.45 | 0.09 |
| 1711 | 460.5 | 28.108 | 0.83 | 0.37 | 0.81 | 0.48 | 0.01 | 0.27 | 0.08 |
| 1751 | 459.0 | 28.106 | 0.77 | 0.24 | 0.65 | 0.36 | 0.12 | 0.72 | 0.64 |
| 1791 | 472.8 | 28.205 | 0.82 | 0.25 | 0.72 | 0.38 | 0.01 | 0.27 | 0.16 |
| 1830 | 489.1 | 28.380 | 0.83 | 0.18 | 0.59 | 0.32 | 0.03 | 0.34 | 0.30 |
| 1870 | 514.6 | 28.490 | 0.73 | 0.14 | 0.50 | 0.27 | 0.08 | 0.59 | 0.59 |
| 1910 | 512.3 | 28.548 | 0.82 | 0.21 | 0.63 | 0.34 | 0.01 | 0.72 | 1.06 |
| 1950 | 539.8 | 28.769 | 0.82 | 0.14 | 0.46 | 0.28 | 0.03 | 0.95 | 0.88 |
| 1989 | 561.6 | 28.845 | 0.80 | 0.12 | 0.39 | 0.26 | 0.01 | 0.84 | 0.89 |
| 2029 | 593.7 | 28.793 | 0.79 | 0.12 | 0.42 | 0.25 | 0.01 | 0.95 | 2.02 |
| 2069 | 625.1 | 29.124 | 0.79 | 0.08 | 0.27 | 0.22 | 0.05 | 1.60 | 4.64 |
| 2109 | 621.8 | 29.281 | 0.76 | 0.07 | 0.24 | 0.20 | 0.13 | 2.86 | 6.01 |
| 2149 | 639.7 | 29.016 | 0.71 | 0.07 | 0.25 | 0.19 | 0.09 | 3.74 | 4.88 |
| 2188 | 657.0 | 29.327 | 0.50 | 0.04 | 0.19 | 0.13 | 0.21 | 3.42 | 3.00 |
| 2228 | 683.9 | 29.537 | 0.43 | 0.05 | 0.17 | 0.12 | 0.37 | 2.84 | 3.22 |
| 2268 | 716.1 | 29.642 | 0.24 | 0.04 | 0.17 | 0.09 | 0.20 | 4.34 | 5.14 |
| 2308 | 750.0 | 30.012 | 0.26 | 0.04 | 0.15 | 0.08 | 1.08 | 6.55 | 9.86 |
| 2347 | 756.9 | 29.960 | 0.25 | 0.02 | 0.12 | 0.06 | 1.94 | 7.83 | 11.99 |
| 2387 | 799.5 | 30.165 | 0.15 | 0.00 | 0.05 | 0.03 | 4.53 | 9.39 | 13.16 |
| 2427 | 820.7 | 29.982 | 0.14 | 0.00 | 0.01 | 0.02 | 6.43 | 8.27 | 11.42 |
| 2467 | 830.0 | 29.879 | 0.13 | 0.00 | 0.00 | 0.02 | 8.00 | 9.40 | 11.65 |
| 2507 | 833.2 | 30.135 | 0.12 | 0.00 | 0.03 | 0.03 | 9.26 | 12.15 | 13.66 |

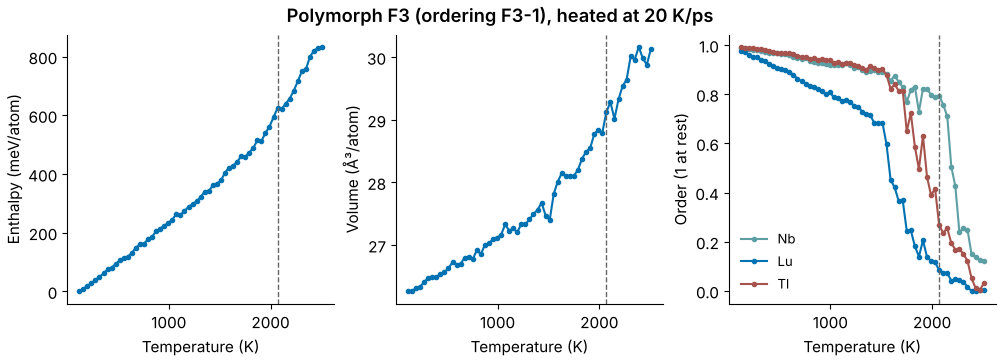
The enthalpy (from the first point), volume and each element's order as polymorph F3 (ordering F3-1) is heated at 20 K/ps in the learned potential. The dashed line, at 2069 K, is where the order's mean over the atoms falls under 0.25 for good.

Heated at 20 K/ps, the crystal lost its order at about 2069 K, and all its atoms flowed from about 2347 K. A perfect crystal with no surface superheats at this rate, so it would melt below where it flowed.

Another run, with the order's mean over the atoms, and the least move among the elements:

| T (K) | Enthalpy (meV/atom) | V (Å³/atom) | Mean order | Move |
| --- | --- | --- | --- | --- |
| 120 | 0.0 | 26.233 | 0.98 | 0.00 |
| 160 | 10.4 | 26.269 | 0.97 | 0.00 |
| 199 | 21.9 | 26.343 | 0.96 | 0.00 |
| 239 | 30.0 | 26.352 | 0.95 | 0.00 |
| 279 | 42.5 | 26.373 | 0.95 | 0.00 |
| 319 | 51.2 | 26.438 | 0.94 | 0.00 |
| 358 | 64.2 | 26.527 | 0.93 | 0.00 |
| 398 | 73.9 | 26.514 | 0.93 | 0.00 |
| 438 | 84.4 | 26.673 | 0.92 | 0.00 |
| 478 | 92.9 | 26.693 | 0.91 | 0.00 |
| 518 | 104.9 | 26.652 | 0.91 | 0.01 |
| 557 | 115.4 | 26.734 | 0.90 | 0.00 |
| 597 | 125.8 | 26.626 | 0.89 | 0.00 |
| 637 | 133.3 | 26.735 | 0.89 | 0.00 |
| 677 | 144.7 | 26.668 | 0.87 | 0.00 |
| 716 | 161.7 | 26.761 | 0.86 | 0.01 |
| 756 | 172.9 | 26.863 | 0.86 | 0.00 |
| 796 | 180.4 | 26.901 | 0.85 | 0.00 |
| 836 | 189.9 | 26.854 | 0.85 | 0.01 |
| 876 | 207.7 | 26.968 | 0.84 | 0.01 |
| 915 | 218.8 | 27.018 | 0.83 | 0.01 |
| 955 | 226.5 | 27.028 | 0.83 | 0.01 |
| 995 | 235.1 | 27.098 | 0.83 | 0.01 |
| 1035 | 248.5 | 27.119 | 0.80 | 0.01 |
| 1074 | 248.8 | 27.136 | 0.81 | 0.02 |
| 1114 | 273.6 | 27.226 | 0.79 | 0.01 |
| 1154 | 285.4 | 27.255 | 0.77 | 0.01 |
| 1194 | 290.5 | 27.247 | 0.78 | 0.02 |
| 1234 | 304.6 | 27.434 | 0.77 | 0.01 |
| 1273 | 317.3 | 27.414 | 0.75 | 0.01 |
| 1313 | 341.0 | 27.481 | 0.75 | 0.01 |
| 1353 | 351.9 | 27.519 | 0.71 | 0.01 |
| 1393 | 364.3 | 27.714 | 0.60 | 0.02 |
| 1433 | 372.5 | 27.683 | 0.59 | 0.01 |
| 1472 | 375.8 | 27.538 | 0.60 | 0.01 |
| 1512 | 395.0 | 27.796 | 0.52 | 0.04 |
| 1552 | 404.4 | 27.846 | 0.60 | 0.01 |
| 1592 | 424.2 | 27.922 | 0.55 | 0.13 |
| 1631 | 453.4 | 28.101 | 0.45 | 0.01 |
| 1671 | 463.8 | 28.231 | 0.33 | 0.15 |
| 1711 | 476.0 | 28.294 | 0.34 | 0.15 |
| 1751 | 477.0 | 28.301 | 0.40 | 0.02 |
| 1791 | 497.5 | 28.367 | 0.40 | 0.02 |
| 1830 | 510.1 | 28.548 | 0.41 | 0.01 |
| 1870 | 518.8 | 28.634 | 0.37 | 0.01 |
| 1910 | 546.6 | 28.656 | 0.36 | 0.07 |
| 1950 | 560.7 | 28.709 | 0.36 | 0.03 |
| 1989 | 566.7 | 28.715 | 0.36 | 0.02 |
| 2029 | 590.5 | 29.059 | 0.33 | 0.02 |
| 2069 | 627.4 | 29.185 | 0.27 | 0.04 |
| 2109 | 646.3 | 29.139 | 0.28 | 0.01 |
| 2149 | 668.4 | 29.532 | 0.23 | 0.03 |
| 2188 | 692.5 | 29.766 | 0.20 | 0.05 |
| 2228 | 695.6 | 29.621 | 0.17 | 0.19 |
| 2268 | 748.4 | 29.853 | 0.14 | 0.25 |
| 2308 | 757.5 | 29.713 | 0.06 | 1.01 |
| 2347 | 805.9 | 30.285 | 0.01 | 1.69 |
| 2387 | 804.7 | 30.172 | 0.02 | 3.47 |
| 2427 | 834.4 | 30.252 | 0.03 | 4.47 |
| 2467 | 825.2 | 30.325 | 0.03 | 4.31 |
| 2507 | 839.0 | 30.230 | 0.03 | 4.51 |

Another run, with the order's mean over the atoms, and the least move among the elements:

| T (K) | Enthalpy (meV/atom) | V (Å³/atom) | Mean order | Move |
| --- | --- | --- | --- | --- |
| 120 | 0.0 | 26.232 | 0.98 | 0.00 |
| 160 | 10.1 | 26.252 | 0.97 | 0.00 |
| 199 | 20.4 | 26.348 | 0.96 | 0.00 |
| 239 | 31.8 | 26.349 | 0.95 | 0.00 |
| 279 | 42.3 | 26.376 | 0.94 | 0.00 |
| 319 | 52.4 | 26.445 | 0.93 | 0.00 |
| 358 | 62.2 | 26.484 | 0.93 | 0.00 |
| 398 | 75.2 | 26.550 | 0.92 | 0.00 |
| 438 | 83.6 | 26.530 | 0.92 | 0.00 |
| 478 | 97.0 | 26.596 | 0.91 | 0.00 |
| 518 | 101.5 | 26.546 | 0.91 | 0.00 |
| 557 | 112.5 | 26.581 | 0.90 | 0.00 |
| 597 | 125.6 | 26.714 | 0.90 | 0.00 |
| 637 | 136.3 | 26.687 | 0.89 | 0.00 |
| 677 | 144.8 | 26.793 | 0.88 | 0.00 |
| 716 | 157.4 | 26.698 | 0.87 | 0.01 |
| 756 | 169.6 | 26.856 | 0.88 | 0.00 |
| 796 | 180.7 | 26.849 | 0.86 | 0.00 |
| 836 | 198.0 | 26.892 | 0.84 | 0.01 |
| 876 | 199.5 | 26.916 | 0.84 | 0.00 |
| 915 | 223.7 | 27.281 | 0.84 | 0.00 |
| 955 | 226.7 | 27.040 | 0.84 | 0.01 |
| 995 | 227.7 | 26.996 | 0.83 | 0.01 |
| 1035 | 238.4 | 26.956 | 0.83 | 0.00 |
| 1074 | 258.1 | 27.233 | 0.82 | 0.00 |
| 1114 | 268.0 | 27.212 | 0.78 | 0.00 |
| 1154 | 279.1 | 27.224 | 0.79 | 0.00 |
| 1194 | 286.3 | 27.134 | 0.79 | 0.01 |
| 1234 | 303.2 | 27.305 | 0.77 | 0.00 |
| 1273 | 315.4 | 27.509 | 0.74 | 0.01 |
| 1313 | 335.4 | 27.487 | 0.73 | 0.01 |
| 1353 | 346.9 | 27.555 | 0.74 | 0.00 |
| 1393 | 359.2 | 27.597 | 0.72 | 0.00 |
| 1433 | 361.2 | 27.657 | 0.73 | 0.01 |
| 1472 | 382.3 | 27.880 | 0.72 | 0.02 |
| 1512 | 395.9 | 27.837 | 0.72 | 0.01 |
| 1552 | 397.5 | 27.984 | 0.71 | 0.01 |
| 1592 | 408.7 | 27.806 | 0.71 | 0.01 |
| 1631 | 418.0 | 27.843 | 0.69 | 0.01 |
| 1671 | 450.8 | 28.252 | 0.64 | 0.01 |
| 1711 | 462.9 | 28.021 | 0.64 | 0.01 |
| 1751 | 452.7 | 27.949 | 0.66 | 0.02 |
| 1791 | 470.9 | 27.817 | 0.64 | 0.02 |
| 1830 | 478.3 | 28.031 | 0.64 | 0.02 |
| 1870 | 483.3 | 27.974 | 0.59 | 0.03 |
| 1910 | 506.2 | 28.228 | 0.54 | 0.02 |
| 1950 | 538.6 | 28.374 | 0.51 | 0.01 |
| 1989 | 560.0 | 28.552 | 0.48 | 0.01 |
| 2029 | 562.6 | 28.529 | 0.37 | 0.05 |
| 2069 | 558.7 | 28.591 | 0.39 | 0.01 |
| 2109 | 611.2 | 29.085 | 0.29 | 0.03 |
| 2149 | 633.7 | 28.973 | 0.26 | 0.05 |
| 2188 | 681.8 | 29.416 | 0.24 | 0.02 |
| 2228 | 697.0 | 29.499 | 0.21 | 0.27 |
| 2268 | 720.8 | 29.894 | 0.18 | 0.32 |
| 2308 | 738.8 | 29.926 | 0.09 | 0.88 |
| 2347 | 777.3 | 29.942 | 0.06 | 2.86 |
| 2387 | 800.8 | 30.335 | 0.04 | 5.82 |
| 2427 | 802.5 | 29.879 | 0.03 | 10.83 |
| 2467 | 818.3 | 30.105 | 0.03 | 10.92 |
| 2507 | 826.6 | 30.150 | 0.02 | 10.21 |

Read in the same way, the runs give:

| Run | Order lost (K) | Flows (K) |
| --- | --- | --- |
| 1 | 2069 | 2347 |
| 2 | 2149 | 2347 |
| 3 | 2188 | 2347 |

Over 3 independent heating runs the order was lost at 2135 ± 35 K. That error is the runs' scatter, and leaves out the potential's own. It is the standard error of the mean, or half the step between rows if that is larger.

### The crystal beside its own melt

A second copy of the box was melted, and cooled to 1630 K. That melt and the crystal were each followed there for 8 ps at zero pressure. The enthalpy is from the crystal at rest. Errors are from five blocks, and are doubled, since blocks so short are correlated.

|  | Enthalpy (meV/atom) | V (Å³/atom) |
| --- | --- | --- |
| Crystal | 474.4 ± 7.3 | 28.139 ± 0.053 |
| Melt | 584.3 ± 4.3 | 28.677 ± 0.122 |

So the heat of melting at that temperature is 584.3 − 474.4 = 110 ± 8 meV per atom, and the volume changes by 28.677/28.139 − 1 = 2%. A melt that is thick at that temperature may not have had time to settle, which those errors leave out.

A surface takes away the barrier to melting, so such a melt was stacked on a slab of the crystal 118.8 Å thick, cut across the c axis where that leaves the least dipole. That gave 1296 atoms, 179.2 Å long, with two interfaces of 205 Å². Copies settled for 4 ps at each temperature and then ran for 40 ps at zero pressure. Melting takes up heat and freezing gives it out, so the enthalpy shows which side grows. The table has it in meV per atom, from the mean of each run's first three values.

| Time (ps) | 1310 K | 1480 K | 1640 K | 1810 K | 1970 K | 2140 K |
| --- | --- | --- | --- | --- | --- | --- |
| 1 | -1.0 | 0.0 | -5.9 | -4.8 | -9.8 | -21.2 |
| 3 | -0.6 | 4.0 | 2.7 | 4.4 | 3.7 | 2.0 |
| 5 | 1.6 | -4.0 | 3.3 | 0.4 | 6.1 | 19.2 |
| 7 | -1.8 | -3.5 | -6.7 | -5.9 | 12.6 | 11.1 |
| 9 | -6.3 | -7.4 | -15.4 | -6.3 | -2.6 | 22.7 |
| 11 | -7.9 | -12.9 | -4.5 | -5.6 | 1.6 | 27.3 |
| 13 | -3.6 | -14.6 | 0.1 | -0.2 | 13.1 | 24.8 |
| 15 | 2.9 | -11.0 | -5.9 | 3.6 | 8.8 | 24.2 |
| 17 | 0.1 | -13.6 | -3.5 | 6.5 | 8.7 | 25.1 |
| 19 | -3.5 | -10.5 | 0.0 | 5.1 | 8.9 | 35.2 |
| 21 | 0.5 | -8.8 | -7.5 | 12.2 | 0.2 | 27.1 |
| 23 | -1.4 | -13.1 | -4.6 | 15.7 | 9.6 | 22.6 |
| 25 | 1.5 | -9.0 | -6.9 | 13.6 | 13.2 | 26.9 |
| 27 | -1.4 | -11.9 | 1.9 | 22.9 | 7.7 | 28.1 |
| 29 | -0.4 | -14.3 | 11.4 | 10.7 | 8.2 | 26.9 |
| 31 | -5.9 | -22.4 | 13.5 | 17.5 | 18.5 | 34.8 |
| 33 | 5.6 | -19.5 | 10.5 | 6.4 | 24.6 | 32.3 |
| 35 | -2.9 | -13.1 | 14.0 | 16.9 | 16.6 | 39.5 |
| 37 | 0.6 | -14.1 | 16.0 | 27.2 | 9.4 | 34.9 |
| 39 | -3.3 | -17.4 | 15.8 | 24.3 | 21.0 | 34.1 |

The mean of the last three values, over the heat of melting of 110 meV per atom, is the run's rise, which is about the share of the box that melted between those times. It misses what melted sooner, so it can be small in a hot run whose slab has gone. Its error is from the scatter between successive values, taken 1.6 times since they are correlated. The table also gives the share of each element's atoms in the slab that ended within 1.5 Å of where they began, and the share of the melt's atoms within 0.7 Å of the crystal's lattice, carried on beyond its faces, at the start and at the end. A run melts if its rise is over 6% and over twice its error. If instead no element kept 30% of its places, its slab counts as gone, by melting while it settled, provided that a colder run melted. Otherwise it has only left its places, as sliding would do too. It grows if half the melt ends on the lattice, or if the enthalpy fell by 6% and the share on the lattice rose by 10 points, since a cold melt also gives out heat by relaxing.

| T (K) | Rise (%) | Nb kept (%) | Lu kept (%) | Tl kept (%) | Melt on the lattice (%) | Verdict |
| --- | --- | --- | --- | --- | --- | --- |
| 1310 | -2 ± 4 | 100 | 88 | 100 | 4 to 4 | steady |
| 1480 | -14 ± 3 | 100 | 66 | 69 | 4 to 1 | steady |
| 1640 | 14 ± 5 | 51 | 58 | 65 | 2 to 2 | melts |
| 1810 | 21 ± 6 | 2 | 11 | 6 | 3 to 2 | melts |
| 1970 | 14 ± 7 | 50 | 9 | 19 | 3 to 2 | melts |
| 2140 | 33 ± 7 | 1 | 1 | 1 | 3 to 3 | melts |

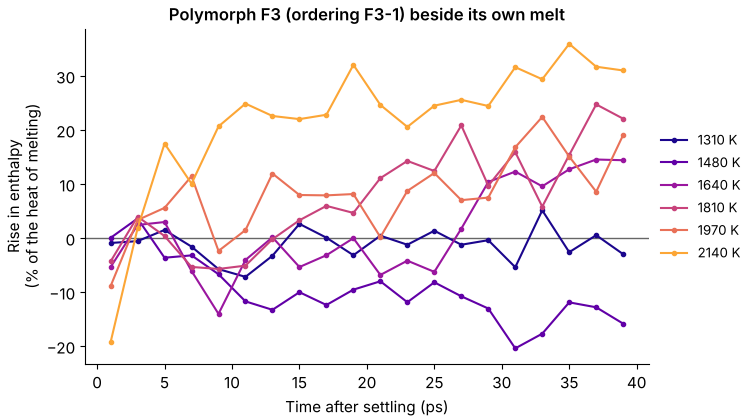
The enthalpy of a box of polymorph F3 (ordering F3-1) and its melt against time, at 6 temperatures, from each run's start and as a share of the heat of melting. A rising line is melting, and a falling one is growth or a relaxing melt. A level line is a slab that neither melts nor grows, or one that has already gone.

Beside its own melt it melted from 1640 K, and at 1480 K did not clearly melt in 40 ps. It was never seen to grow, so the melting point may be well below 1640 K, and below runs in which the slab stood. A complex crystal grows far more slowly than it melts, and a slab this thin can melt a little below the bulk. This is melting to a liquid of the same composition, and a real sample may first split into other compounds, which takes longer than any of these runs.

### Runs at fixed temperatures

Independent runs began from the crystal at rest. Each settled for 10 ps and was measured for 20 ps at zero pressure, and then ran for 20 ps in its mean cell with a weak thermostat, so that the vibrations are undisturbed. The temperatures were chosen from the runs above. The enthalpy is measured from the crystal at rest, and errors are from five blocks.

| T set (K) | T found (K) | Enthalpy (meV/atom) | V (Å³/atom) | a (Å) | b (Å) | c (Å) | α (°) | β (°) | γ (°) |
| --- | --- | --- | --- | --- | --- | --- | --- | --- | --- |
| 300 | 302 | 78.6 ± 0.3 | 26.438 ± 0.010 | 4.799 ± 0.002 | 4.799 ± 0.002 | 55.112 ± 0.039 | 90.03 ± 0.01 | 90.00 ± 0.05 | 89.94 ± 0.07 |
| 600 | 605 | 159.2 ± 1.1 | 26.716 ± 0.018 | 4.806 ± 0.003 | 4.801 ± 0.003 | 55.581 ± 0.057 | 89.89 ± 0.05 | 89.92 ± 0.06 | 89.91 ± 0.05 |
| 900 | 893 | 237.1 ± 0.6 | 26.972 ± 0.031 | 4.822 ± 0.008 | 4.819 ± 0.004 | 55.720 ± 0.082 | 89.98 ± 0.07 | 90.05 ± 0.12 | 90.00 ± 0.05 |
| 1200 | 1221 | 330.3 ± 1.9 | 27.353 ± 0.009 | 4.840 ± 0.007 | 4.808 ± 0.012 | 56.428 ± 0.126 | 90.13 ± 0.09 | 89.95 ± 0.07 | 89.99 ± 0.13 |
| 1500 | 1528 | 425.2 ± 5.3 | 27.800 ± 0.037 | 4.845 ± 0.013 | 4.797 ± 0.024 | 57.429 ± 0.477 | 90.26 ± 0.10 | 90.11 ± 0.12 | 89.97 ± 0.04 |

A run that is still changing shows a drift. These are successive tenths of each measured stretch, as the enthalpy in meV per atom and V in Å³ per atom.

| Tenth | 300 K | 600 K | 900 K | 1200 K | 1500 K |
| --- | --- | --- | --- | --- | --- |
| 1 | 80.2, 26.461 | 160.9, 26.768 | 235.0, 26.939 | 329.0, 27.350 | 434.6, 27.752 |
| 2 | 77.3, 26.422 | 164.4, 26.663 | 238.0, 26.838 | 325.7, 27.348 | 439.7, 27.733 |
| 3 | 78.7, 26.465 | 159.2, 26.670 | 236.2, 26.925 | 333.4, 27.333 | 412.8, 27.645 |
| 4 | 77.1, 26.443 | 159.1, 26.749 | 237.1, 26.956 | 339.0, 27.342 | 420.7, 27.880 |
| 5 | 79.9, 26.427 | 156.7, 26.732 | 241.0, 27.113 | 334.8, 27.412 | 399.8, 27.654 |
| 6 | 77.7, 26.429 | 159.3, 26.753 | 233.2, 27.020 | 328.9, 27.320 | 419.8, 27.805 |
| 7 | 76.0, 26.457 | 158.0, 26.763 | 239.4, 27.066 | 325.5, 27.348 | 426.1, 27.887 |
| 8 | 80.1, 26.461 | 163.0, 26.757 | 239.6, 26.962 | 324.6, 27.322 | 444.6, 27.976 |
| 9 | 78.9, 26.401 | 157.3, 26.626 | 237.3, 26.993 | 334.2, 27.320 | 422.5, 27.905 |
| 10 | 80.5, 26.409 | 154.6, 26.679 | 234.3, 26.910 | 327.6, 27.439 | 431.6, 27.763 |

Straight lines were put through the runs at 300, 600, 900, 1200 and 1500 K. They take the two coldest runs, and further ones for as long as the framework stands, no element diffuses and the relaxed frame stays within 3 meV per atom of the coldest's (below). A line's slope is Σ (T − T̄) y / Σ (T − T̄)², where T is the temperature found and Σ (T − T̄)² = 941623 K². With y = ln V, the volume's expansion is 38.131/941623 = 40 ± 2 × 10⁻⁶/K. The same for a, b and c gives 9 ± 2, 0 ± 3 and 32 ± 6 × 10⁻⁶/K. With y the enthalpy in meV, the heat capacity is 265341/941623 = 0.2818 meV/K per atom, or 3.27 ± 0.06 k. The errors are from the blocks' errors, or from the points' scatter about the line where that is larger. These are means over that range with classical nuclei, and a classical harmonic crystal has exactly 3 k.

### Whether it survives

The last frame of each run was relaxed at 0 K, cell and all. A crystal that only vibrated returns to its starting energy, one that gathered defects ends above it, and an end below it is a lower structure or distortion that this box can hold. The framework counts as standing if the order's mean over the atoms is over 0.2 and some element's is over 0.3.

| T (K) | Nb order | Lu order | Tl order | Mean order | Relaxed energy (meV/atom) | Relaxed V (Å³/atom) | Atoms off their sites |
| --- | --- | --- | --- | --- | --- | --- | --- |
| 300 | 0.97 | 0.94 | 0.98 | 0.95 | 0.0 | 26.171 | 0 |
| 600 | 0.95 | 0.88 | 0.96 | 0.90 | 0.0 | 26.171 | 0 |
| 900 | 0.92 | 0.81 | 0.93 | 0.84 | 0.0 | 26.173 | 0 |
| 1200 | 0.92 | 0.75 | 0.91 | 0.79 | 0.0 | 26.173 | 0 |
| 1500 | 0.88 | 0.64 | 0.88 | 0.70 | 0.0 | 26.168 | 0 |

The framework stood for 50 ps at 300, 600, 900, 1200 and 1500 K. Relaxed at 0 K, the last frame from 300, 600, 900, 1200 and 1500 K returned to the starting structure. No element's own diffusion was resolved while the framework stood.

### Thermal motion

The atoms' paths were followed over the last 40 ps of each run.

The mean squared displacement of Nb, in Å²:

| Time (ps) | 300 K | 600 K | 900 K | 1200 K | 1500 K |
| --- | --- | --- | --- | --- | --- |
| 0.05 | 0.019 | 0.036 | 0.053 | 0.073 | 0.089 |
| 0.10 | 0.048 | 0.093 | 0.137 | 0.188 | 0.232 |
| 0.15 | 0.057 | 0.110 | 0.161 | 0.224 | 0.281 |
| 0.26 | 0.057 | 0.102 | 0.148 | 0.206 | 0.261 |
| 0.46 | 0.054 | 0.099 | 0.141 | 0.199 | 0.254 |
| 0.77 | 0.065 | 0.108 | 0.147 | 0.205 | 0.252 |
| 1.33 | 0.069 | 0.116 | 0.157 | 0.216 | 0.272 |
| 2.29 | 0.050 | 0.102 | 0.144 | 0.205 | 0.259 |
| 3.98 | 0.056 | 0.104 | 0.141 | 0.199 | 0.249 |
| 6.02 | 0.046 | 0.089 | 0.137 | 0.193 | 0.258 |
| 8.01 | 0.049 | 0.102 | 0.147 | 0.223 | 0.253 |
| 10.00 | 0.057 | 0.113 | 0.150 | 0.198 | 0.245 |
| 11.98 | 0.056 | 0.093 | 0.133 | 0.196 | 0.279 |
| 13.97 | 0.048 | 0.095 | 0.146 | 0.227 | 0.238 |
| 16.01 | 0.054 | 0.114 | 0.138 | 0.198 | 0.275 |

The mean squared displacement of Lu, in Å²:

| Time (ps) | 300 K | 600 K | 900 K | 1200 K | 1500 K |
| --- | --- | --- | --- | --- | --- |
| 0.05 | 0.010 | 0.021 | 0.032 | 0.042 | 0.054 |
| 0.10 | 0.035 | 0.071 | 0.107 | 0.143 | 0.185 |
| 0.15 | 0.060 | 0.123 | 0.184 | 0.251 | 0.328 |
| 0.26 | 0.076 | 0.158 | 0.247 | 0.351 | 0.485 |
| 0.46 | 0.068 | 0.136 | 0.224 | 0.335 | 0.527 |
| 0.77 | 0.063 | 0.123 | 0.208 | 0.329 | 0.557 |
| 1.33 | 0.079 | 0.148 | 0.242 | 0.344 | 0.607 |
| 2.29 | 0.060 | 0.129 | 0.211 | 0.317 | 0.607 |
| 3.98 | 0.066 | 0.130 | 0.212 | 0.319 | 0.558 |
| 6.02 | 0.051 | 0.117 | 0.186 | 0.292 | 0.607 |
| 8.01 | 0.058 | 0.127 | 0.223 | 0.335 | 0.604 |
| 10.00 | 0.065 | 0.133 | 0.205 | 0.309 | 0.595 |
| 11.98 | 0.060 | 0.122 | 0.189 | 0.309 | 0.612 |
| 13.97 | 0.056 | 0.123 | 0.223 | 0.328 | 0.605 |
| 16.01 | 0.060 | 0.135 | 0.210 | 0.309 | 0.581 |

The mean squared displacement of Tl, in Å²:

| Time (ps) | 300 K | 600 K | 900 K | 1200 K | 1500 K |
| --- | --- | --- | --- | --- | --- |
| 0.05 | 0.009 | 0.018 | 0.028 | 0.037 | 0.047 |
| 0.10 | 0.032 | 0.066 | 0.099 | 0.133 | 0.167 |
| 0.15 | 0.060 | 0.124 | 0.187 | 0.251 | 0.316 |
| 0.26 | 0.095 | 0.196 | 0.302 | 0.411 | 0.531 |
| 0.46 | 0.050 | 0.102 | 0.185 | 0.285 | 0.454 |
| 0.77 | 0.085 | 0.163 | 0.255 | 0.350 | 0.478 |
| 1.33 | 0.086 | 0.170 | 0.283 | 0.367 | 0.518 |
| 2.29 | 0.068 | 0.144 | 0.227 | 0.313 | 0.485 |
| 3.98 | 0.068 | 0.143 | 0.232 | 0.303 | 0.441 |
| 6.02 | 0.054 | 0.122 | 0.200 | 0.289 | 0.481 |
| 8.01 | 0.060 | 0.133 | 0.231 | 0.332 | 0.484 |
| 10.00 | 0.065 | 0.129 | 0.214 | 0.285 | 0.466 |
| 11.98 | 0.061 | 0.125 | 0.205 | 0.311 | 0.473 |
| 13.97 | 0.061 | 0.129 | 0.241 | 0.306 | 0.473 |
| 16.01 | 0.061 | 0.145 | 0.200 | 0.319 | 0.479 |

U is the variance of an atom's position along one direction, for the atoms that kept to one site, with their mean position over each picosecond within 1 Å of it, and B = 8π²U is the thermal factor that diffraction would measure. Their errors are from the scatter among copies of one site, and from how far the run was off its temperature, and are doubled, since the copies don't move independently. The counts and the furthest move compare an atom's mean position in the last picosecond with that in the first, so they leave out vibration and fast turning. D is a sixth of the slope of the mean squared displacement, between a tenth and four tenths of the run. It is resolved if it's over three times its error, from resampling the atoms, and ten atoms went beyond 2 Å, or if it's over twice its error and five went beyond 6 Å. The element then diffuses if two went beyond 6 Å, and otherwise D is an upper limit. Short of that, it changes place if any atom went beyond 2 Å, and strays if over a quarter of its atoms didn't keep to one site. Otherwise it vibrates, off its site if half its atoms ended over 0.5 Å from any.

| T (K) | Element | Atoms | Kept one site | Median from a site (Å) | U (Å²) | B (Å²) | Over 2 Å | Over 6 Å | Furthest (Å) | D (cm²/s) | Verdict |
| --- | --- | --- | --- | --- | --- | --- | --- | --- | --- | --- | --- |
| 300 | Nb | 72 | 72 | 0.08 | 0.0095 ± 0.0002 | 0.75 ± 0.01 | 0 | 0 | 0.1 | not resolved | vibrates |
| 300 | Lu | 324 | 324 | 0.06 | 0.0107 ± 0.0002 | 0.84 ± 0.01 | 0 | 0 | 0.1 | not resolved | vibrates |
| 300 | Tl | 36 | 36 | 0.06 | 0.0111 ± 0.0004 | 0.88 ± 0.03 | 0 | 0 | 0.1 | not resolved | vibrates |
| 600 | Nb | 72 | 72 | 0.05 | 0.0170 ± 0.0003 | 1.34 ± 0.03 | 0 | 0 | 0.2 | not resolved | vibrates |
| 600 | Lu | 324 | 324 | 0.06 | 0.0211 ± 0.0004 | 1.67 ± 0.03 | 0 | 0 | 0.2 | not resolved | vibrates |
| 600 | Tl | 36 | 36 | 0.07 | 0.0220 ± 0.0008 | 1.73 ± 0.06 | 0 | 0 | 0.2 | not resolved | vibrates |
| 900 | Nb | 72 | 72 | 0.10 | 0.0239 ± 0.0005 | 1.89 ± 0.04 | 0 | 0 | 0.2 | not resolved | vibrates |
| 900 | Lu | 324 | 324 | 0.10 | 0.0348 ± 0.0006 | 2.74 ± 0.05 | 0 | 0 | 0.3 | not resolved | vibrates |
| 900 | Tl | 36 | 36 | 0.09 | 0.0364 ± 0.0010 | 2.88 ± 0.08 | 0 | 0 | 0.2 | not resolved | vibrates |
| 1200 | Nb | 72 | 72 | 0.06 | 0.0334 ± 0.0012 | 2.64 ± 0.09 | 0 | 0 | 0.2 | not resolved | vibrates |
| 1200 | Lu | 324 | 324 | 0.17 | 0.0524 ± 0.0018 | 4.14 ± 0.14 | 0 | 0 | 0.6 | not resolved | vibrates |
| 1200 | Tl | 36 | 36 | 0.18 | 0.0517 ± 0.0021 | 4.08 ± 0.16 | 0 | 0 | 0.5 | not resolved | vibrates |
| 1500 | Nb | 72 | 72 | 0.09 | 0.0428 ± 0.0016 | 3.38 ± 0.13 | 0 | 0 | 0.2 | not resolved | vibrates |
| 1500 | Lu | 324 | 304 | 0.16 | 0.0927 ± 0.0035 | 7.32 ± 0.27 | 0 | 0 | 0.7 | not resolved | vibrates |
| 1500 | Tl | 36 | 36 | 0.15 | 0.0779 ± 0.0033 | 6.15 ± 0.26 | 0 | 0 | 0.4 | not resolved | vibrates |

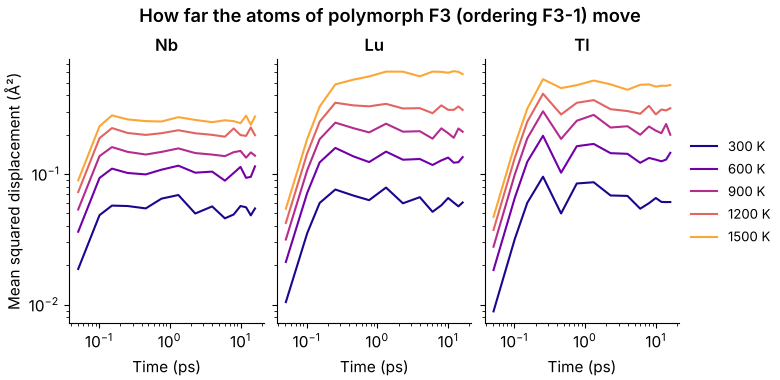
Each element's mean squared displacement against time in polymorph F3 (ordering F3-1), with no defects put in. A level line is bounded motion, such as vibration or a group's turning, and one that keeps rising is hopping, diffusion or the sliding of layers or chains.

### Radial distributions

g(r) is the density of one element's atoms at a distance r from another's, over their mean density. It was gathered in the mean cell in steps of 0.05 Å, and is printed in steps of 0.1 Å from the first that isn't empty.

At 300 K:

| r (Å) | Nb–Nb | Nb–Lu | Nb–Tl | Lu–Lu | Lu–Tl | Tl–Tl |
| --- | --- | --- | --- | --- | --- | --- |
| 2.45 | 0.01 | 0 | 0 | 0 | 0 | 0 |
| 2.55 | 0.40 | 0 | 0 | 0 | 0 | 0 |
| 2.65 | 4.98 | 0 | 0 | 0 | 0 | 0 |
| 2.75 | 22.07 | 0 | 0 | 0 | 0 | 0 |
| 2.85 | 34.16 | 0.08 | 0 | 0 | 0 | 0 |
| 2.95 | 24.28 | 0.76 | 0 | 0 | 0.01 | 0 |
| 3.05 | 10.26 | 2.01 | 0 | 0.02 | 0.20 | 0 |
| 3.15 | 7.57 | 1.95 | 0 | 0.42 | 1.72 | 0 |
| 3.25 | 10.35 | 0.88 | 0 | 3.03 | 5.55 | 0 |
| 3.35 | 15.00 | 0.39 | 0 | 7.51 | 8.81 | 0 |
| 3.45 | 12.85 | 0.40 | 0 | 7.95 | 7.70 | 0 |
| 3.55 | 5.45 | 0.34 | 0 | 4.10 | 3.84 | 0 |
| 3.65 | 1.55 | 0.12 | 0 | 1.20 | 1.19 | 0 |
| 3.75 | 0.29 | 0.03 | 0 | 0.23 | 0.24 | 0 |
| 3.85 | 0.04 | 0 | 0 | 0.03 | 0.04 | 0 |
| 3.95 | 0.01 | 0 | 0 | 0 | 0 | 0 |
| 4.05 | 0 | 0.01 | 0.03 | 0 | 0 | 0 |
| 4.15 | 0 | 0.03 | 0.13 | 0 | 0 | 0 |
| 4.25 | 0.03 | 0.09 | 0.41 | 0 | 0 | 0 |
| 4.35 | 0.37 | 0.13 | 0.85 | 0.01 | 0 | 0 |
| 4.45 | 2.60 | 0.09 | 0.99 | 0.07 | 0 | 0.20 |
| 4.55 | 7.04 | 0.05 | 0.59 | 0.31 | 0.01 | 2.34 |
| 4.65 | 10.80 | 0.14 | 0.21 | 0.98 | 0.07 | 6.79 |
| 4.75 | 12.14 | 0.54 | 0.02 | 1.73 | 0.23 | 13.14 |
| 4.85 | 8.67 | 0.84 | 0 | 1.81 | 0.45 | 12.68 |
| 4.95 | 3.27 | 0.60 | 0 | 1.15 | 0.50 | 6.80 |
| 5.05 | 1.60 | 0.21 | 0.01 | 0.52 | 0.33 | 1.66 |
| 5.15 | 2.19 | 0.03 | 0.07 | 0.19 | 0.12 | 0.25 |
| 5.25 | 3.25 | 0.02 | 0.33 | 0.04 | 0.03 | 0.01 |
| 5.35 | 4.41 | 0.09 | 1.26 | 0.01 | 0 | 0 |
| 5.45 | 9.20 | 0.40 | 2.37 | 0.02 | 0.02 | 0 |
| 5.55 | 17.71 | 1.13 | 2.40 | 0.14 | 0.19 | 0 |
| 5.65 | 18.03 | 1.82 | 1.38 | 0.69 | 1.12 | 0 |
| 5.75 | 11.03 | 1.74 | 0.42 | 2.13 | 3.53 | 0 |
| 5.85 | 4.50 | 1.25 | 0.07 | 3.97 | 5.62 | 0 |
| 5.95 | 1.36 | 0.79 | 0.04 | 4.43 | 4.69 | 0 |

At 600 K:

| r (Å) | Nb–Nb | Nb–Lu | Nb–Tl | Lu–Lu | Lu–Tl | Tl–Tl |
| --- | --- | --- | --- | --- | --- | --- |
| 2.45 | 0.09 | 0 | 0 | 0 | 0 | 0 |
| 2.55 | 1.51 | 0 | 0 | 0 | 0 | 0 |
| 2.65 | 8.52 | 0 | 0 | 0 | 0 | 0 |
| 2.75 | 19.85 | 0.03 | 0 | 0 | 0 | 0 |
| 2.85 | 26.99 | 0.25 | 0 | 0 | 0.04 | 0 |
| 2.95 | 23.27 | 0.90 | 0 | 0.03 | 0.20 | 0 |
| 3.05 | 14.54 | 1.60 | 0 | 0.27 | 1.11 | 0 |
| 3.15 | 10.12 | 1.52 | 0 | 1.30 | 3.16 | 0 |
| 3.25 | 10.96 | 1.04 | 0 | 3.55 | 5.16 | 0 |
| 3.35 | 12.67 | 0.63 | 0 | 5.85 | 6.27 | 0 |
| 3.45 | 10.83 | 0.40 | 0 | 5.92 | 5.67 | 0 |
| 3.55 | 6.41 | 0.28 | 0 | 4.13 | 3.93 | 0 |
| 3.65 | 2.79 | 0.19 | 0 | 2.18 | 2.35 | 0 |
| 3.75 | 1.09 | 0.09 | 0 | 0.92 | 1.05 | 0 |
| 3.85 | 0.28 | 0.03 | 0.01 | 0.31 | 0.39 | 0 |
| 3.95 | 0.06 | 0.01 | 0.02 | 0.09 | 0.13 | 0 |
| 4.05 | 0.02 | 0.01 | 0.09 | 0.02 | 0.04 | 0 |
| 4.15 | 0.03 | 0.04 | 0.18 | 0.02 | 0.01 | 0.03 |
| 4.25 | 0.23 | 0.06 | 0.38 | 0.04 | 0 | 0.18 |
| 4.35 | 1.00 | 0.08 | 0.61 | 0.10 | 0 | 0.61 |
| 4.45 | 3.18 | 0.10 | 0.67 | 0.23 | 0.01 | 1.79 |
| 4.55 | 6.76 | 0.12 | 0.62 | 0.51 | 0.03 | 3.86 |
| 4.65 | 9.54 | 0.23 | 0.43 | 0.90 | 0.11 | 7.09 |
| 4.75 | 10.06 | 0.42 | 0.16 | 1.25 | 0.19 | 9.01 |
| 4.85 | 8.21 | 0.58 | 0.05 | 1.33 | 0.31 | 9.00 |
| 4.95 | 4.58 | 0.56 | 0.01 | 1.09 | 0.35 | 6.77 |
| 5.05 | 2.68 | 0.36 | 0.05 | 0.73 | 0.33 | 3.44 |
| 5.15 | 2.51 | 0.15 | 0.20 | 0.39 | 0.21 | 1.63 |
| 5.25 | 3.46 | 0.09 | 0.56 | 0.20 | 0.12 | 0.55 |
| 5.35 | 5.96 | 0.22 | 1.10 | 0.12 | 0.08 | 0.27 |
| 5.45 | 10.29 | 0.53 | 1.67 | 0.18 | 0.24 | 0.05 |
| 5.55 | 14.08 | 0.96 | 1.96 | 0.46 | 0.71 | 0 |
| 5.65 | 14.87 | 1.41 | 1.42 | 1.10 | 1.66 | 0 |
| 5.75 | 11.24 | 1.49 | 0.83 | 2.04 | 2.96 | 0 |
| 5.85 | 6.33 | 1.26 | 0.38 | 2.92 | 3.85 | 0 |
| 5.95 | 2.83 | 0.93 | 0.22 | 3.18 | 3.64 | 0 |

At 900 K:

| r (Å) | Nb–Nb | Nb–Lu | Nb–Tl | Lu–Lu | Lu–Tl | Tl–Tl |
| --- | --- | --- | --- | --- | --- | --- |
| 2.35 | 0.03 | 0 | 0 | 0 | 0 | 0 |
| 2.45 | 0.35 | 0 | 0 | 0 | 0 | 0 |
| 2.55 | 3.44 | 0 | 0 | 0 | 0 | 0 |
| 2.65 | 9.72 | 0.01 | 0 | 0 | 0 | 0 |
| 2.75 | 18.11 | 0.10 | 0 | 0 | 0.01 | 0 |
| 2.85 | 23.22 | 0.40 | 0 | 0.01 | 0.14 | 0 |
| 2.95 | 21.18 | 0.96 | 0 | 0.12 | 0.65 | 0 |
| 3.05 | 16.44 | 1.36 | 0 | 0.61 | 1.81 | 0 |
| 3.15 | 12.20 | 1.32 | 0 | 1.83 | 3.45 | 0 |
| 3.25 | 11.52 | 1.02 | 0 | 3.59 | 4.64 | 0 |
| 3.35 | 11.46 | 0.71 | 0 | 4.82 | 5.05 | 0 |
| 3.45 | 9.50 | 0.46 | 0 | 4.87 | 4.76 | 0 |
| 3.55 | 6.41 | 0.29 | 0 | 3.84 | 3.70 | 0 |
| 3.65 | 3.97 | 0.20 | 0 | 2.49 | 2.39 | 0 |
| 3.75 | 1.73 | 0.11 | 0.01 | 1.37 | 1.50 | 0 |
| 3.85 | 0.78 | 0.06 | 0.03 | 0.64 | 0.84 | 0 |
| 3.95 | 0.33 | 0.03 | 0.09 | 0.29 | 0.40 | 0.04 |
| 4.05 | 0.12 | 0.03 | 0.12 | 0.13 | 0.20 | 0 |
| 4.15 | 0.18 | 0.04 | 0.23 | 0.08 | 0.07 | 0.20 |
| 4.25 | 0.56 | 0.07 | 0.39 | 0.10 | 0.03 | 0.53 |
| 4.35 | 1.53 | 0.09 | 0.48 | 0.18 | 0.02 | 1.14 |
| 4.45 | 3.56 | 0.09 | 0.56 | 0.33 | 0.03 | 2.34 |
| 4.55 | 5.88 | 0.14 | 0.53 | 0.55 | 0.06 | 4.38 |
| 4.65 | 8.32 | 0.25 | 0.40 | 0.79 | 0.12 | 6.04 |
| 4.75 | 8.76 | 0.40 | 0.23 | 1.00 | 0.18 | 7.29 |
| 4.85 | 7.47 | 0.49 | 0.12 | 1.05 | 0.25 | 6.72 |
| 4.95 | 5.66 | 0.48 | 0.08 | 0.96 | 0.29 | 6.47 |
| 5.05 | 3.86 | 0.35 | 0.16 | 0.76 | 0.27 | 4.30 |
| 5.15 | 3.22 | 0.25 | 0.40 | 0.53 | 0.23 | 2.45 |
| 5.25 | 4.30 | 0.20 | 0.58 | 0.36 | 0.20 | 1.55 |
| 5.35 | 6.47 | 0.32 | 1.10 | 0.30 | 0.24 | 0.51 |
| 5.45 | 9.45 | 0.57 | 1.40 | 0.40 | 0.49 | 0.33 |
| 5.55 | 12.03 | 0.90 | 1.48 | 0.69 | 0.99 | 0.11 |
| 5.65 | 12.52 | 1.20 | 1.31 | 1.18 | 1.74 | 0.03 |
| 5.75 | 10.81 | 1.29 | 0.92 | 1.81 | 2.49 | 0.01 |
| 5.85 | 7.51 | 1.19 | 0.62 | 2.38 | 3.04 | 0 |
| 5.95 | 4.34 | 0.94 | 0.50 | 2.62 | 3.02 | 0 |

At 1200 K:

| r (Å) | Nb–Nb | Nb–Lu | Nb–Tl | Lu–Lu | Lu–Tl | Tl–Tl |
| --- | --- | --- | --- | --- | --- | --- |
| 2.35 | 0.23 | 0 | 0 | 0 | 0 | 0 |
| 2.45 | 1.09 | 0 | 0 | 0 | 0 | 0 |
| 2.55 | 4.39 | 0 | 0 | 0 | 0 | 0 |
| 2.65 | 10.71 | 0.04 | 0 | 0 | 0 | 0 |
| 2.75 | 17.01 | 0.14 | 0 | 0.01 | 0.07 | 0 |
| 2.85 | 21.74 | 0.39 | 0 | 0.06 | 0.38 | 0 |
| 2.95 | 20.17 | 0.86 | 0 | 0.27 | 1.06 | 0 |
| 3.05 | 16.90 | 1.23 | 0 | 0.90 | 2.08 | 0 |
| 3.15 | 13.75 | 1.22 | 0 | 2.07 | 3.44 | 0 |
| 3.25 | 11.75 | 1.00 | 0 | 3.31 | 4.10 | 0 |
| 3.35 | 10.70 | 0.72 | 0 | 4.19 | 4.48 | 0 |
| 3.45 | 8.89 | 0.54 | 0 | 4.17 | 3.96 | 0 |
| 3.55 | 6.63 | 0.35 | 0.01 | 3.46 | 3.36 | 0 |
| 3.65 | 4.01 | 0.21 | 0.01 | 2.58 | 2.59 | 0 |
| 3.75 | 2.36 | 0.14 | 0.02 | 1.68 | 1.73 | 0 |
| 3.85 | 1.03 | 0.09 | 0.04 | 1.01 | 1.10 | 0.02 |
| 3.95 | 0.60 | 0.05 | 0.08 | 0.56 | 0.69 | 0.06 |
| 4.05 | 0.38 | 0.04 | 0.16 | 0.34 | 0.35 | 0.25 |
| 4.15 | 0.47 | 0.05 | 0.21 | 0.22 | 0.23 | 0.48 |
| 4.25 | 0.91 | 0.05 | 0.32 | 0.22 | 0.11 | 1.03 |
| 4.35 | 2.00 | 0.07 | 0.38 | 0.27 | 0.07 | 1.70 |
| 4.45 | 3.59 | 0.12 | 0.44 | 0.37 | 0.05 | 2.79 |
| 4.55 | 5.74 | 0.18 | 0.47 | 0.54 | 0.07 | 4.06 |
| 4.65 | 7.61 | 0.24 | 0.40 | 0.67 | 0.11 | 5.22 |
| 4.75 | 8.10 | 0.36 | 0.29 | 0.81 | 0.15 | 6.56 |
| 4.85 | 7.17 | 0.42 | 0.21 | 0.86 | 0.18 | 6.29 |
| 4.95 | 5.86 | 0.43 | 0.23 | 0.85 | 0.21 | 5.31 |
| 5.05 | 4.54 | 0.36 | 0.21 | 0.73 | 0.23 | 4.26 |
| 5.15 | 4.04 | 0.30 | 0.43 | 0.61 | 0.25 | 3.20 |
| 5.25 | 5.00 | 0.30 | 0.57 | 0.51 | 0.33 | 1.74 |
| 5.35 | 6.79 | 0.40 | 0.92 | 0.50 | 0.42 | 1.04 |
| 5.45 | 9.12 | 0.57 | 1.17 | 0.59 | 0.67 | 0.55 |
| 5.55 | 11.25 | 0.84 | 1.28 | 0.85 | 1.11 | 0.28 |
| 5.65 | 11.51 | 1.07 | 1.09 | 1.19 | 1.63 | 0.15 |
| 5.75 | 9.86 | 1.16 | 0.99 | 1.61 | 2.18 | 0.05 |
| 5.85 | 7.66 | 1.09 | 0.80 | 1.97 | 2.49 | 0 |
| 5.95 | 4.90 | 0.95 | 0.69 | 2.15 | 2.55 | 0.02 |

At 1500 K:

| r (Å) | Nb–Nb | Nb–Lu | Nb–Tl | Lu–Lu | Lu–Tl | Tl–Tl |
| --- | --- | --- | --- | --- | --- | --- |
| 2.25 | 0.03 | 0 | 0 | 0 | 0 | 0 |
| 2.35 | 0.23 | 0 | 0 | 0 | 0 | 0 |
| 2.45 | 1.58 | 0 | 0 | 0 | 0 | 0 |
| 2.55 | 5.28 | 0.01 | 0 | 0 | 0.01 | 0 |
| 2.65 | 10.96 | 0.06 | 0 | 0.01 | 0.04 | 0 |
| 2.75 | 17.69 | 0.18 | 0 | 0.04 | 0.21 | 0 |
| 2.85 | 20.25 | 0.47 | 0 | 0.18 | 0.63 | 0 |
| 2.95 | 19.56 | 0.85 | 0 | 0.51 | 1.58 | 0 |
| 3.05 | 16.65 | 1.11 | 0 | 1.24 | 2.53 | 0 |
| 3.15 | 14.45 | 1.10 | 0 | 2.12 | 3.30 | 0 |
| 3.25 | 12.21 | 0.97 | 0 | 3.00 | 3.80 | 0 |
| 3.35 | 11.01 | 0.76 | 0 | 3.53 | 3.80 | 0.03 |
| 3.45 | 8.67 | 0.53 | 0 | 3.51 | 3.50 | 0.03 |
| 3.55 | 6.14 | 0.35 | 0.01 | 3.10 | 2.87 | 0 |
| 3.65 | 4.36 | 0.27 | 0 | 2.43 | 2.46 | 0.02 |
| 3.75 | 2.69 | 0.17 | 0.04 | 1.81 | 1.73 | 0.09 |
| 3.85 | 1.39 | 0.11 | 0.03 | 1.28 | 1.29 | 0.02 |
| 3.95 | 0.80 | 0.08 | 0.13 | 0.89 | 0.85 | 0.25 |
| 4.05 | 0.62 | 0.06 | 0.18 | 0.62 | 0.57 | 0.51 |
| 4.15 | 0.63 | 0.06 | 0.21 | 0.50 | 0.42 | 0.94 |
| 4.25 | 1.43 | 0.05 | 0.30 | 0.43 | 0.24 | 1.45 |
| 4.35 | 2.50 | 0.08 | 0.34 | 0.41 | 0.16 | 2.49 |
| 4.45 | 3.80 | 0.10 | 0.32 | 0.45 | 0.11 | 3.03 |
| 4.55 | 5.57 | 0.17 | 0.45 | 0.51 | 0.10 | 4.58 |
| 4.65 | 6.74 | 0.24 | 0.38 | 0.59 | 0.11 | 4.92 |
| 4.75 | 7.65 | 0.31 | 0.30 | 0.64 | 0.13 | 5.30 |
| 4.85 | 6.83 | 0.39 | 0.27 | 0.68 | 0.17 | 5.24 |
| 4.95 | 6.14 | 0.41 | 0.28 | 0.70 | 0.19 | 4.52 |
| 5.05 | 4.77 | 0.39 | 0.30 | 0.68 | 0.26 | 3.81 |
| 5.15 | 4.88 | 0.37 | 0.44 | 0.67 | 0.28 | 2.78 |
| 5.25 | 5.60 | 0.36 | 0.63 | 0.68 | 0.43 | 2.22 |
| 5.35 | 7.27 | 0.44 | 0.81 | 0.73 | 0.61 | 1.59 |
| 5.45 | 8.99 | 0.62 | 0.97 | 0.81 | 0.84 | 0.88 |
| 5.55 | 10.65 | 0.79 | 1.14 | 0.99 | 1.18 | 0.60 |
| 5.65 | 10.90 | 0.94 | 1.14 | 1.20 | 1.50 | 0.26 |
| 5.75 | 9.31 | 1.07 | 1.03 | 1.40 | 1.93 | 0.16 |
| 5.85 | 7.51 | 1.02 | 0.82 | 1.56 | 2.13 | 0.15 |
| 5.95 | 5.26 | 0.93 | 0.84 | 1.69 | 2.14 | 0.20 |

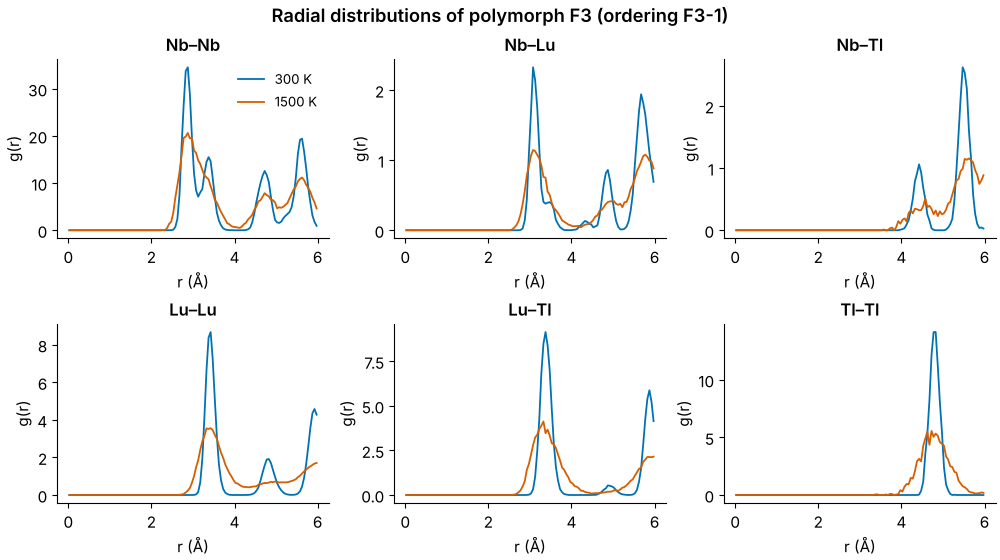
The radial distribution of each pair of elements in polymorph F3 (ordering F3-1), at 300 and 1500 K.

The number of neighbours is the integral of 4πr²ρ g(r) out to the minimum after the first peak, on the finer steps. A peak under 0.8 doesn't count, and a pair is left out unless g(r), smoothed, then falls to under 1 and under 0.6 of the peak within the range gathered.

| T (K) | Pair | Peak (Å) | Height | Minimum (Å) | Of the second round the first | Of the first round the second |
| --- | --- | --- | --- | --- | --- | --- |
| 600 | Nb–Nb | 2.88 | 28.3 | 4.10 | 11.00 | 11.00 |
| 900 | Nb–Nb | 2.88 | 23.7 | 4.10 | 11.00 | 11.00 |
| 1200 | Nb–Nb | 2.83 | 21.9 | 4.10 | 11.00 | 11.00 |
| 1500 | Nb–Nb | 2.88 | 20.6 | 4.10 | 11.01 | 11.01 |
| 300 | Nb–Lu | 3.08 | 2.3 | 3.95 | 2.50 | 0.56 |
| 600 | Nb–Lu | 3.08 | 1.7 | 4.00 | 2.50 | 0.56 |
| 900 | Nb–Lu | 3.08 | 1.5 | 4.05 | 2.51 | 0.56 |
| 1200 | Nb–Lu | 3.08 | 1.3 | 4.10 | 2.50 | 0.56 |
| 1500 | Nb–Lu | 3.08 | 1.1 | 4.20 | 2.53 | 0.56 |
| 300 | Nb–Tl | 4.42 | 1.1 | 4.95 | 0.25 | 0.50 |
| 300 | Lu–Lu | 3.43 | 8.7 | 4.10 | 10.22 | 10.22 |
| 600 | Lu–Lu | 3.38 | 6.2 | 4.15 | 10.22 | 10.22 |
| 900 | Lu–Lu | 3.38 | 5.0 | 4.20 | 10.26 | 10.26 |
| 1200 | Lu–Lu | 3.38 | 4.4 | 4.25 | 10.33 | 10.33 |
| 1500 | Lu–Lu | 3.43 | 3.6 | 4.35 | 10.58 | 10.58 |
| 300 | Lu–Tl | 3.38 | 9.1 | 4.10 | 1.33 | 12.00 |
| 600 | Lu–Tl | 3.33 | 6.4 | 4.35 | 1.33 | 12.00 |
| 900 | Lu–Tl | 3.38 | 5.1 | 4.35 | 1.33 | 12.00 |
| 1200 | Lu–Tl | 3.38 | 4.5 | 4.50 | 1.34 | 12.03 |
| 1500 | Lu–Tl | 3.33 | 4.1 | 4.55 | 1.33 | 12.00 |
| 300 | Tl–Tl | 4.83 | 14.1 | 5.45 | 4.00 | 4.00 |
| 600 | Tl–Tl | 4.78 | 9.3 | 5.65 | 4.00 | 4.00 |
| 1500 | Tl–Tl | 4.73 | 5.6 | 5.85 | 3.98 | 3.98 |

### Vibrational spectra

Each element's spectrum is the power of the Fourier transform of its velocities, in overlapping windows of 4 ps, with the frequencies corrected for the time step. For comparison the 1296 harmonic modes of the same box were found at 0 K by finite displacements, up to 5.9 THz, and none is imaginary beyond 0.3i THz. The difference between the two is from expansion and anharmonic motion.

The spectrum of Nb in 1/THz, smoothed by a Gaussian of σ = 0.15 THz, up to 6.6 THz and without the empty rows:

| THz | Harmonic | 300 K | 600 K | 900 K | 1200 K | 1500 K |
| --- | --- | --- | --- | --- | --- | --- |
| 0.12 | 0.004 | 0.004 | 0.004 | 0.004 | 0.002 | 0.003 |
| 0.38 | 0.007 | 0.011 | 0.008 | 0.008 | 0.005 | 0.007 |
| 0.62 | 0.007 | 0.013 | 0.010 | 0.010 | 0.009 | 0.012 |
| 0.88 | 0.014 | 0.020 | 0.018 | 0.017 | 0.018 | 0.024 |
| 1.12 | 0.048 | 0.038 | 0.036 | 0.035 | 0.036 | 0.044 |
| 1.38 | 0.090 | 0.058 | 0.058 | 0.056 | 0.056 | 0.066 |
| 1.62 | 0.163 | 0.089 | 0.078 | 0.073 | 0.073 | 0.086 |
| 1.88 | 0.153 | 0.139 | 0.112 | 0.100 | 0.106 | 0.111 |
| 2.12 | 0.135 | 0.160 | 0.143 | 0.142 | 0.139 | 0.135 |
| 2.38 | 0.094 | 0.130 | 0.141 | 0.157 | 0.145 | 0.154 |
| 2.62 | 0.122 | 0.123 | 0.149 | 0.155 | 0.159 | 0.174 |
| 2.88 | 0.158 | 0.158 | 0.179 | 0.178 | 0.203 | 0.207 |
| 3.12 | 0.212 | 0.195 | 0.225 | 0.222 | 0.246 | 0.238 |
| 3.38 | 0.243 | 0.214 | 0.252 | 0.243 | 0.245 | 0.242 |
| 3.62 | 0.240 | 0.241 | 0.259 | 0.243 | 0.238 | 0.244 |
| 3.88 | 0.313 | 0.276 | 0.281 | 0.252 | 0.264 | 0.256 |
| 4.12 | 0.239 | 0.261 | 0.271 | 0.247 | 0.271 | 0.250 |
| 4.38 | 0.211 | 0.239 | 0.241 | 0.243 | 0.252 | 0.245 |
| 4.62 | 0.347 | 0.299 | 0.263 | 0.273 | 0.261 | 0.258 |
| 4.88 | 0.269 | 0.298 | 0.285 | 0.280 | 0.263 | 0.244 |
| 5.12 | 0.188 | 0.230 | 0.252 | 0.245 | 0.248 | 0.224 |
| 5.38 | 0.300 | 0.269 | 0.237 | 0.242 | 0.244 | 0.226 |
| 5.62 | 0.267 | 0.268 | 0.212 | 0.228 | 0.196 | 0.189 |
| 5.88 | 0.156 | 0.148 | 0.129 | 0.148 | 0.112 | 0.116 |
| 6.12 | 0.017 | 0.050 | 0.055 | 0.066 | 0.056 | 0.064 |
| 6.38 | 0.000 | 0.017 | 0.025 | 0.029 | 0.032 | 0.038 |
| 6.62 | 0.000 | 0.010 | 0.015 | 0.019 | 0.022 | 0.026 |

The spectrum of Lu in 1/THz, smoothed by a Gaussian of σ = 0.15 THz, up to 6.6 THz and without the empty rows:

| THz | Harmonic | 300 K | 600 K | 900 K | 1200 K | 1500 K |
| --- | --- | --- | --- | --- | --- | --- |
| 0.12 | 0.008 | 0.007 | 0.005 | 0.008 | 0.008 | 0.021 |
| 0.38 | 0.012 | 0.017 | 0.013 | 0.018 | 0.026 | 0.051 |
| 0.62 | 0.013 | 0.026 | 0.029 | 0.044 | 0.067 | 0.102 |
| 0.88 | 0.036 | 0.077 | 0.090 | 0.117 | 0.137 | 0.171 |
| 1.12 | 0.195 | 0.184 | 0.183 | 0.199 | 0.203 | 0.239 |
| 1.38 | 0.252 | 0.240 | 0.232 | 0.243 | 0.257 | 0.296 |
| 1.62 | 0.232 | 0.258 | 0.273 | 0.300 | 0.330 | 0.349 |
| 1.88 | 0.317 | 0.344 | 0.373 | 0.387 | 0.414 | 0.383 |
| 2.12 | 0.458 | 0.438 | 0.447 | 0.430 | 0.434 | 0.380 |
| 2.38 | 0.429 | 0.434 | 0.430 | 0.408 | 0.399 | 0.368 |
| 2.62 | 0.388 | 0.408 | 0.416 | 0.400 | 0.388 | 0.371 |
| 2.88 | 0.404 | 0.443 | 0.439 | 0.422 | 0.387 | 0.360 |
| 3.12 | 0.469 | 0.438 | 0.415 | 0.383 | 0.335 | 0.300 |
| 3.38 | 0.429 | 0.322 | 0.294 | 0.264 | 0.232 | 0.209 |
| 3.62 | 0.217 | 0.177 | 0.158 | 0.150 | 0.137 | 0.131 |
| 3.88 | 0.084 | 0.083 | 0.079 | 0.081 | 0.080 | 0.082 |
| 4.12 | 0.029 | 0.041 | 0.043 | 0.047 | 0.051 | 0.053 |
| 4.38 | 0.015 | 0.022 | 0.025 | 0.029 | 0.033 | 0.036 |
| 4.62 | 0.005 | 0.012 | 0.015 | 0.019 | 0.022 | 0.025 |
| 4.88 | 0.002 | 0.007 | 0.010 | 0.013 | 0.015 | 0.018 |
| 5.12 | 0.001 | 0.005 | 0.007 | 0.009 | 0.011 | 0.012 |
| 5.38 | 0.001 | 0.003 | 0.005 | 0.007 | 0.008 | 0.009 |
| 5.62 | 0.000 | 0.002 | 0.004 | 0.005 | 0.005 | 0.006 |
| 5.88 | 0.000 | 0.001 | 0.002 | 0.003 | 0.004 | 0.005 |
| 6.12 | 0.000 | 0.001 | 0.002 | 0.002 | 0.003 | 0.003 |
| 6.38 | 0.000 | 0.001 | 0.001 | 0.001 | 0.002 | 0.002 |
| 6.62 | 0.000 | 0.000 | 0.001 | 0.001 | 0.001 | 0.002 |

The spectrum of Tl in 1/THz, smoothed by a Gaussian of σ = 0.15 THz, up to 6.6 THz and without the empty rows:

| THz | Harmonic | 300 K | 600 K | 900 K | 1200 K | 1500 K |
| --- | --- | --- | --- | --- | --- | --- |
| 0.12 | 0.009 | 0.009 | 0.007 | 0.010 | 0.008 | 0.015 |
| 0.38 | 0.015 | 0.023 | 0.016 | 0.021 | 0.022 | 0.037 |
| 0.62 | 0.015 | 0.032 | 0.029 | 0.038 | 0.052 | 0.082 |
| 0.88 | 0.030 | 0.068 | 0.077 | 0.102 | 0.122 | 0.173 |
| 1.12 | 0.157 | 0.167 | 0.171 | 0.209 | 0.226 | 0.299 |
| 1.38 | 0.232 | 0.280 | 0.280 | 0.319 | 0.372 | 0.445 |
| 1.62 | 0.391 | 0.528 | 0.573 | 0.604 | 0.635 | 0.632 |
| 1.88 | 1.174 | 0.981 | 1.002 | 0.939 | 0.847 | 0.700 |
| 2.12 | 1.314 | 0.992 | 0.920 | 0.807 | 0.698 | 0.535 |
| 2.38 | 0.430 | 0.503 | 0.449 | 0.411 | 0.387 | 0.337 |
| 2.62 | 0.116 | 0.190 | 0.194 | 0.199 | 0.215 | 0.227 |
| 2.88 | 0.066 | 0.104 | 0.114 | 0.125 | 0.139 | 0.164 |
| 3.12 | 0.033 | 0.059 | 0.067 | 0.079 | 0.091 | 0.112 |
| 3.38 | 0.009 | 0.026 | 0.034 | 0.043 | 0.056 | 0.069 |
| 3.62 | 0.002 | 0.012 | 0.018 | 0.025 | 0.035 | 0.044 |
| 3.88 | 0.001 | 0.007 | 0.012 | 0.017 | 0.023 | 0.031 |
| 4.12 | 0.000 | 0.004 | 0.008 | 0.012 | 0.017 | 0.022 |
| 4.38 | 0.000 | 0.003 | 0.006 | 0.009 | 0.012 | 0.016 |
| 4.62 | 0.000 | 0.002 | 0.004 | 0.006 | 0.008 | 0.012 |
| 4.88 | 0.000 | 0.001 | 0.003 | 0.004 | 0.006 | 0.009 |
| 5.12 | 0.000 | 0.001 | 0.002 | 0.003 | 0.005 | 0.007 |
| 5.38 | 0.000 | 0.001 | 0.001 | 0.002 | 0.004 | 0.005 |
| 5.62 | 0.000 | 0.000 | 0.001 | 0.002 | 0.003 | 0.004 |
| 5.88 | 0.000 | 0.000 | 0.001 | 0.001 | 0.002 | 0.003 |
| 6.12 | 0.000 | 0.000 | 0.000 | 0.001 | 0.001 | 0.002 |
| 6.38 | 0.000 | 0.000 | 0.000 | 0.001 | 0.001 | 0.002 |
| 6.62 | 0.000 | 0.000 | 0.000 | 0.000 | 0.001 | 0.001 |

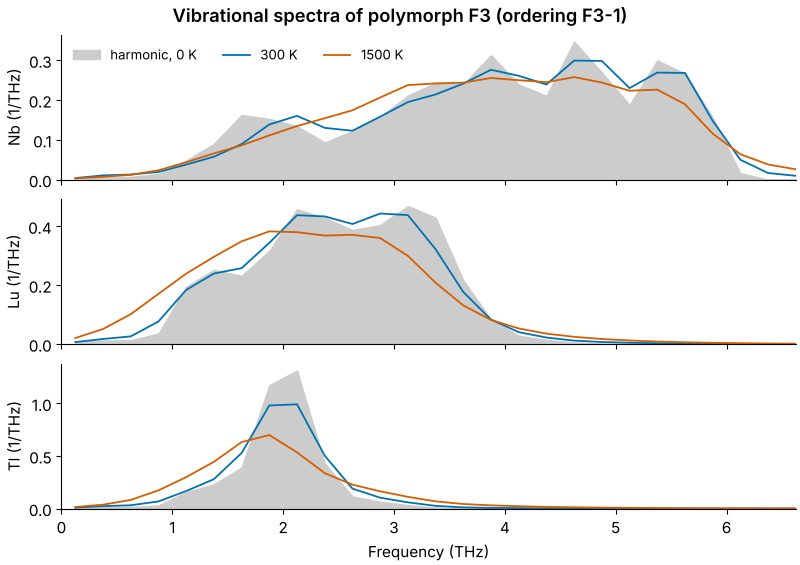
Each element's vibrational spectrum in polymorph F3 (ordering F3-1), from its velocities at 300 and 1500 K, over the harmonic spectrum of the same box at 0 K (grey). Each curve has an area of 1.

Each element's mean frequency is the first moment of its spectrum before smoothing, from 0.2 THz to a quarter above the highest harmonic mode. Broad tails count in it, so it can rise while the peaks fall. The table has it in THz, with the error from the scatter between parts of the run, and its change from the harmonic one.

| Element | Harmonic | 300 K | 600 K | 900 K | 1200 K | 1500 K |
| --- | --- | --- | --- | --- | --- | --- |
| Nb | 3.88 | 3.98 ± 0.05 (+2.5%) | 3.95 ± 0.01 (+1.9%) | 3.99 ± 0.03 (+2.9%) | 3.96 ± 0.01 (+1.9%) | 3.91 ± 0.03 (+0.8%) |
| Lu | 2.50 | 2.47 ± 0.01 (−1.4%) | 2.45 ± 0.01 (−1.9%) | 2.42 ± 0.01 (−3.4%) | 2.36 ± 0.01 (−5.5%) | 2.29 ± 0.01 (−8.3%) |
| Tl | 1.96 | 1.97 ± 0.01 (+0.6%) | 1.98 ± 0.01 (+1.3%) | 1.97 ± 0.01 (+0.7%) | 1.98 ± 0.01 (+1.0%) | 1.95 ± 0.01 (−0.2%) |
